# Thermoelectric transport: BeXe5Cl12, polymorph S42

The bands are VASP's, in r²SCAN, with a Hubbard U where the polymorph has one.

The nominal charges in BeXe5Cl12 are Be +2, Xe +2 and Cl -1.

## Thermoelectric transport in BeXe5Cl12 (S42)

The values are those of state S42, which stands for the polymorph. The bands, and any rates of scattering, are those of the calculation of the carriers.

### From the bands alone

The Seebeck coefficient S is the mean entropy that a carrier takes with it, over its charge. It depends on how the time between collisions changes with energy, and not on its size, so with few carriers, all of one kind, the bands nearly settle it. Rigid bands are filled to each doping. Two simple models show how much it hangs on the scattering: one time for all carriers, and a rate in proportion to the density of states, as sound waves give. σ/τ is the conductivity for each second of that one time. A mean S is tr(σS)/tr σ, in which each direction counts by its conductivity, so off-diagonal terms can put it outside the three entries shown. The second model's rate can turn the sign of S, which is that model's doing and no prediction. Where heat excites about as many carriers as the doping gives, electrons and holes cancel in S, which then hangs on the gap and on the ratio of their times.

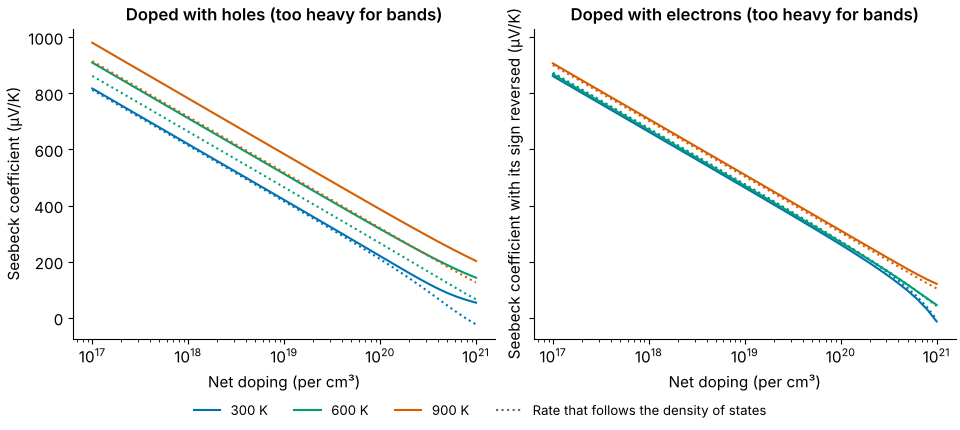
The Seebeck coefficient of BeXe5Cl12 (S42) from its bands alone, for grains side by side. Solid lines give every carrier the same time between collisions, and dotted ones a rate of scattering in proportion to the density of states. Where the carriers are too heavy for bands, the values are only formal.

With holes, which are too heavy for band transport, so that these are formal values, BoltzTraP2's sums give the following, with S in μV/K:

| T (K) | Net doping per cm³ | Fermi level into the band (eV) | S xx | S yy | S zz | Mean S | Mean S in the second model | σ/τ (S/(m s)) |
| --- | --- | --- | --- | --- | --- | --- | --- | --- |
| 300 | 10¹⁷ | −0.207 | +818 | +877 | +1136 | +817 | +813 | 3.57×10¹⁴ |
| 300 | 3×10¹⁷ | −0.179 | +723 | +783 | +1041 | +723 | +718 | 1.07×10¹⁵ |
| 300 | 10¹⁸ | −0.148 | +619 | +679 | +937 | +619 | +614 | 3.57×10¹⁵ |
| 300 | 3×10¹⁸ | −0.119 | +524 | +585 | +842 | +524 | +519 | 1.07×10¹⁶ |
| 300 | 10¹⁹ | −0.088 | +420 | +484 | +738 | +420 | +415 | 3.55×10¹⁶ |
| 300 | 3×10¹⁹ | −0.058 | +325 | +397 | +641 | +325 | +319 | 1.06×10¹⁷ |
| 300 | 10²⁰ | −0.023 | +220 | +321 | +529 | +220 | +209 | 3.42×10¹⁷ |
| 300 | 3×10²⁰ | +0.016 | +126 | +303 | +408 | +126 | +100 | 9.16×10¹⁷ |
| 300 | 10²¹ | +0.076 | +51 | +244 | +234 | +54 | −24 | 1.90×10¹⁸ |
| 600 | 10¹⁷ | −0.465 | +908 | +1059 | +1052 | +910 | +862 | 1.89×10¹⁴ |
| 600 | 3×10¹⁷ | −0.408 | +813 | +964 | +957 | +815 | +768 | 5.68×10¹⁴ |
| 600 | 10¹⁸ | −0.346 | +709 | +860 | +853 | +711 | +664 | 1.89×10¹⁵ |
| 600 | 3×10¹⁸ | −0.289 | +615 | +765 | +758 | +617 | +569 | 5.68×10¹⁵ |
| 600 | 10¹⁹ | −0.227 | +511 | +662 | +654 | +513 | +465 | 1.89×10¹⁶ |
| 600 | 3×10¹⁹ | −0.169 | +417 | +567 | +559 | +419 | +370 | 5.61×10¹⁶ |
| 600 | 10²⁰ | −0.106 | +315 | +464 | +453 | +317 | +266 | 1.82×10¹⁷ |
| 600 | 3×10²⁰ | −0.044 | +225 | +370 | +352 | +227 | +170 | 5.03×10¹⁷ |
| 600 | 10²¹ | +0.031 | +141 | +263 | +233 | +143 | +66 | 1.31×10¹⁸ |
| 900 | 10¹⁷ | −0.752 | +979 | +1075 | +1047 | +980 | +915 | 1.20×10¹⁴ |
| 900 | 3×10¹⁷ | −0.667 | +884 | +980 | +953 | +886 | +820 | 3.60×10¹⁴ |
| 900 | 10¹⁸ | −0.574 | +780 | +876 | +849 | +782 | +717 | 1.20×10¹⁵ |
| 900 | 3×10¹⁸ | −0.489 | +686 | +782 | +754 | +687 | +622 | 3.60×10¹⁵ |
| 900 | 10¹⁹ | −0.395 | +582 | +678 | +650 | +584 | +518 | 1.20×10¹⁶ |
| 900 | 3×10¹⁹ | −0.310 | +488 | +583 | +556 | +489 | +424 | 3.58×10¹⁶ |
| 900 | 10²⁰ | −0.215 | +385 | +479 | +451 | +387 | +320 | 1.18×10¹⁷ |
| 900 | 3×10²⁰ | −0.127 | +294 | +384 | +354 | +295 | +226 | 3.38×10¹⁷ |
| 900 | 10²¹ | −0.025 | +201 | +277 | +245 | +203 | +126 | 9.92×10¹⁷ |

With four different tenths of the k-points left out of the fit, the mean S at 300 K and 10¹⁹ holes per cm³ is +420.2, +420.3, +420.3 and +420.3.

With electrons, which are too heavy for band transport, so that these are formal values, BoltzTraP2's sums give the following, with S in μV/K:

| T (K) | Net doping per cm³ | Fermi level into the band (eV) | S xx | S yy | S zz | Mean S | Mean S in the second model | σ/τ (S/(m s)) |
| --- | --- | --- | --- | --- | --- | --- | --- | --- |
| 300 | 10¹⁷ | −0.233 | −862 | −846 | −829 | −861 | −874 | 4.07×10¹³ |
| 300 | 3×10¹⁷ | −0.205 | −767 | −752 | −734 | −767 | −779 | 1.22×10¹⁴ |
| 300 | 10¹⁸ | −0.174 | −663 | −648 | −630 | −663 | −675 | 4.07×10¹⁴ |
| 300 | 3×10¹⁸ | −0.145 | −568 | −553 | −536 | −568 | −580 | 1.22×10¹⁵ |
| 300 | 10¹⁹ | −0.114 | −464 | −449 | −432 | −464 | −476 | 4.06×10¹⁵ |
| 300 | 3×10¹⁹ | −0.085 | −369 | −355 | −336 | −368 | −380 | 1.21×10¹⁶ |
| 300 | 10²⁰ | −0.052 | −261 | −250 | −229 | −261 | −272 | 3.99×10¹⁶ |
| 300 | 3×10²⁰ | −0.019 | −154 | −156 | −125 | −154 | −165 | 1.14×10¹⁷ |
| 300 | 10²¹ | +0.039 | +13 | −156 | −4 | +13 | +6 | 2.39×10¹⁷ |
| 600 | 10¹⁷ | −0.486 | −867 | −983 | −932 | −868 | −871 | 2.44×10¹³ |
| 600 | 3×10¹⁷ | −0.429 | −773 | −888 | −838 | −773 | −776 | 7.33×10¹³ |
| 600 | 10¹⁸ | −0.366 | −669 | −785 | −734 | −670 | −673 | 2.44×10¹⁴ |
| 600 | 3×10¹⁸ | −0.310 | −574 | −690 | −639 | −575 | −578 | 7.32×10¹⁴ |
| 600 | 10¹⁹ | −0.247 | −470 | −586 | −536 | −471 | −474 | 2.43×10¹⁵ |
| 600 | 3×10¹⁹ | −0.190 | −375 | −492 | −442 | −376 | −378 | 7.24×10¹⁵ |
| 600 | 10²⁰ | −0.125 | −269 | −391 | −341 | −269 | −272 | 2.35×10¹⁶ |
| 600 | 3×10²⁰ | −0.062 | −167 | −303 | −256 | −168 | −170 | 6.44×10¹⁶ |
| 600 | 10²¹ | +0.026 | −44 | −210 | −207 | −46 | −42 | 1.40×10¹⁷ |
| 900 | 10¹⁷ | −0.753 | −905 | −1007 | −1040 | −907 | −901 | 1.59×10¹³ |
| 900 | 3×10¹⁷ | −0.668 | −811 | −913 | −945 | −812 | −806 | 4.76×10¹³ |
| 900 | 10¹⁸ | −0.574 | −707 | −809 | −841 | −708 | −702 | 1.59×10¹⁴ |
| 900 | 3×10¹⁸ | −0.489 | −612 | −714 | −747 | −614 | −607 | 4.76×10¹⁴ |
| 900 | 10¹⁹ | −0.396 | −509 | −610 | −643 | −510 | −504 | 1.58×10¹⁵ |
| 900 | 3×10¹⁹ | −0.310 | −414 | −516 | −549 | −415 | −409 | 4.71×10¹⁵ |
| 900 | 10²⁰ | −0.214 | −310 | −412 | −448 | −311 | −304 | 1.53×10¹⁶ |
| 900 | 3×10²⁰ | −0.123 | −215 | −317 | −360 | −216 | −208 | 4.25×10¹⁶ |
| 900 | 10²¹ | −0.009 | −119 | −208 | −276 | −121 | −105 | 1.07×10¹⁷ |

With four different tenths of the k-points left out of the fit, the mean S at 300 K and 10¹⁹ electrons per cm³ is −464.1, −464.1, −464.1 and −464.1.

### Limits

The error bar on a Seebeck coefficient from the bands alone is its largest change when a tenth of the k-points is left out of the fit. That covers the sampling alone, and not the functional or the model. No power factor is given for holes. The holes' conductivity mass is over 3 electron masses, so they would go only about an atomic spacing between collisions, and band transport doesn't describe them. No power factor is given for electrons. The electrons' conductivity mass is over 3 electron masses, so they would go only about an atomic spacing between collisions, and band transport doesn't describe them. The holes are so heavy that they may hop, and the Seebeck coefficient of a band then doesn't apply. The electrons are so heavy that they may hop, and the Seebeck coefficient of a band then doesn't apply. The bands are taken as rigid, and as they are at 0 K. Whether the crystal can be doped so far, or survives these temperatures, isn't decided here.
